# Adsorption of small molecules: Sr2SnB12O21, polymorph F1

The nominal charges in Sr2SnB12O21 are Sr +2, Sn +2, B +3 and O -2.

## Set-up

The slabs are cut from polymorph F1, in its state F1-1, as DFT relaxed it. Its indices are those of the surface energies.

The adsorption energy is E = E_both − E_slab − E_molecule, which is negative where the molecule binds. It bears on how the crystal takes to air, and on its use as a sensor or a catalyst.

The face is (011), on its best cut. It is the upper side of the (011) slab, whose other side differs and isn't searched. It is in a slab of 144 atoms whose surface cell is 12.26 by 9.56 Å at 106.1°, with one molecule in it. The sites are searched in PET-MAD, an open machine-learned potential trained on r²SCAN, with the D3 dispersion correction added. In each try the molecule is turned at random, lowered at a random place until it touches, and relaxed together with 60 of the slab's atoms. Those over 4 Å under the top are held. Water is also started split, as OH and H. A molecule counts as split if its own bonds have changed. After each try the molecule is taken away and the face relaxed again. If that lies over 0.05 eV under the clean face, the molecule has also set off a change of the face, and E_slab is the changed face's energy. A try doesn't count if it gains over 6 eV, if it only swaps an H with the slab, or if the molecule or a piece of it ends over 4.5 Å from the slab.

## The search

PET-MAD returned −1217.1035 eV for the clean slab, and the following for the molecules alone.

| Molecule | Energy (eV) | Bonds (Å) |
| --- | --- | --- |
| H₂O | −15.3019 | O–H 0.96, O–H 0.96 |
| CO₂ | −24.7570 | C–O 1.16, C–O 1.16 |
| CO | −16.0395 | O–C 1.13 |
| NH₃ | −20.7768 | N–H 1.01, N–H 1.01, N–H 1.01 |

### H₂O

The contacts are the shortest distance from each of the molecule's elements to the slab, and name the molecule's atom first. The height is its mean above the face's outermost atom.

| Started | Ended | Energy (eV) | E_slab (eV) | Adsorption energy (eV) | Its bonds (Å) | Closest contacts (Å) | Height (Å) | Face's largest move (Å) | Counts |
| --- | --- | --- | --- | --- | --- | --- | --- | --- | --- |
| split | split | −1234.0134 | −1217.1035 | −1.608 | O–H 0.96 | H–O 0.99, O–Sn 2.31 | 1.21 | 0.33 | yes |
| whole | split | −1234.0128 | −1217.1035 | −1.607 | O–H 0.96 | H–O 0.99, O–Sn 2.31 | 1.21 | 0.34 | yes |
| split | split | −1233.9564 | −1217.1035 | −1.551 | O–H 0.96 | H–O 1.02, O–Sr 2.51 | 1.44 | 0.36 | yes |
| split | split | −1233.8831 | −1217.1035 | −1.478 | O–H 0.96 | H–O 0.97, O–Sn 2.22 | 1.08 | 1.24 | yes |
| split | split | −1233.8043 | −1217.1035 | −1.399 | O–H 0.96 | H–O 0.97, O–Sn 2.17 | 0.86 | 1.10 | yes |
| whole | split | −1233.6825 | −1217.1035 | −1.277 | O–H 0.96 | H–O 1.02, O–Sr 2.47 | 1.41 | 0.44 | yes |
| split | whole | −1233.5110 | −1217.1035 | −1.106 | O–H 0.98, O–H 1.00 | H–O 1.70, O–Sr 2.52 | 1.28 | 0.19 | yes |
| whole | whole | −1233.5097 | −1217.1035 | −1.104 | O–H 0.98, O–H 1.00 | H–O 1.70, O–Sr 2.52 | 1.28 | 0.19 | yes |
| whole | whole | −1233.4796 | −1217.1035 | −1.074 | O–H 0.96, O–H 1.01 | H–O 1.60, O–Sr 2.53 | 1.63 | 0.12 | yes |
| whole | whole | −1233.4555 | −1217.1035 | −1.050 | O–H 0.96, O–H 1.01 | H–O 1.62, O–Sr 2.52 | 1.52 | 0.18 | yes |
| whole | whole | −1233.4349 | −1217.1035 | −1.029 | O–H 0.96, O–H 1.01 | H–O 1.61, O–Sr 2.54 | 1.71 | 0.12 | yes |
| split | split | −1233.4104 | −1217.1035 | −1.005 | O–H 0.96 | H–O 0.97, O–Sn 2.13 | 0.90 | 1.67 | yes |
| split | split | −1233.3781 | −1217.1035 | −0.973 | O–H 0.96 | H–O 0.97, O–Sr 2.40 | 1.19 | 0.61 | yes |
| whole | whole | −1233.0223 | −1217.1035 | −0.617 | O–H 0.96, O–H 0.96 | O–Sr 2.62, H–Sr 3.19 | 2.64 | 0.06 | yes |

### CO₂

| Started | Ended | Energy (eV) | E_slab (eV) | Adsorption energy (eV) | Its bonds (Å) | Closest contacts (Å) | Height (Å) | Face's largest move (Å) | Counts |
| --- | --- | --- | --- | --- | --- | --- | --- | --- | --- |
| whole | whole | −1243.9543 | −1217.1035 | −2.094 | C–O 1.25, C–O 1.26 | C–O 1.38, O–O 2.22 | 1.27 | 0.32 | yes |
| whole | whole | −1243.9541 | −1217.1035 | −2.094 | C–O 1.25, C–O 1.26 | C–O 1.38, O–O 2.22 | 1.27 | 0.33 | yes |
| whole | whole | −1242.6400 | −1217.1035 | −0.779 | C–O 1.16, C–O 1.17 | C–O 2.61, O–Sr 2.72 | 2.35 | 0.06 | yes |
| whole | whole | −1242.6299 | −1217.1035 | −0.769 | C–O 1.16, C–O 1.17 | C–O 2.58, O–Sr 2.76 | 2.31 | 0.06 | yes |
| whole | whole | −1242.6165 | −1217.1035 | −0.756 | C–O 1.16, C–O 1.16 | O–Sr 2.78, C–O 3.05 | 2.33 | 0.07 | yes |
| whole | whole | −1242.6129 | −1217.1035 | −0.752 | C–O 1.16, C–O 1.16 | O–Sr 2.79, C–O 2.94 | 2.35 | 0.07 | yes |
| whole | whole | −1242.5378 | −1217.1035 | −0.677 | C–O 1.16, C–O 1.17 | O–Sr 2.71, C–O 3.43 | 2.80 | 0.04 | yes |

### CO

| Started | Ended | Energy (eV) | E_slab (eV) | Adsorption energy (eV) | Its bonds (Å) | Closest contacts (Å) | Height (Å) | Face's largest move (Å) | Counts |
| --- | --- | --- | --- | --- | --- | --- | --- | --- | --- |
| whole | whole | −1233.5749 | −1217.1035 | −0.432 | O–C 1.12 | C–Sr 2.91, O–O 3.66 | 2.80 | 0.04 | yes |
| whole | whole | −1233.5173 | −1217.1035 | −0.374 | O–C 1.14 | C–O 2.56, O–Sr 2.91 | 2.04 | 0.06 | yes |
| whole | whole | −1233.4890 | −1217.1035 | −0.346 | O–C 1.13 | C–O 2.87, O–Sr 3.19 | 2.39 | 0.06 | yes |
| whole | whole | −1233.4466 | −1217.1035 | −0.304 | O–C 1.13 | O–Sr 2.80, C–O 3.17 | 2.59 | 0.03 | yes |
| whole | whole | −1233.4414 | −1217.1035 | −0.298 | O–C 1.13 | O–Sr 2.81, C–O 3.48 | 2.58 | 0.04 | yes |
| whole | whole | −1233.4365 | −1217.1035 | −0.294 | O–C 1.13 | O–Sr 2.81, C–Sn 3.55 | 2.58 | 0.04 | yes |
| whole | whole | −1233.4146 | −1217.1035 | −0.272 | O–C 1.13 | C–O 2.75, O–O 2.98 | 2.44 | 0.04 | yes |

### NH₃

| Started | Ended | Energy (eV) | E_slab (eV) | Adsorption energy (eV) | Its bonds (Å) | Closest contacts (Å) | Height (Å) | Face's largest move (Å) | Counts |
| --- | --- | --- | --- | --- | --- | --- | --- | --- | --- |
| whole | whole | −1238.8201 | −1217.1035 | −0.940 | N–H 1.01, N–H 1.02, N–H 1.04 | H–O 1.80, N–Sr 2.67 | 1.77 | 0.14 | yes |
| whole | whole | −1238.8186 | −1217.1035 | −0.938 | N–H 1.01, N–H 1.01, N–H 1.05 | H–O 1.76, N–Sr 2.70 | 2.04 | 0.09 | yes |
| whole | whole | −1238.8157 | −1217.1035 | −0.935 | N–H 1.01, N–H 1.01, N–H 1.05 | H–O 1.77, N–Sr 2.71 | 2.05 | 0.10 | yes |
| whole | whole | −1238.8074 | −1217.1035 | −0.927 | N–H 1.01, N–H 1.01, N–H 1.03 | H–O 1.96, N–Sr 2.68 | 2.23 | 0.09 | yes |
| whole | whole | −1238.7872 | −1217.1035 | −0.907 | N–H 1.01, N–H 1.01, N–H 1.03 | H–O 2.02, N–Sr 2.64 | 2.18 | 0.10 | yes |
| whole | whole | −1238.7728 | −1217.1035 | −0.892 | N–H 1.01, N–H 1.01, N–H 1.03 | H–O 1.91, N–Sr 2.69 | 2.23 | 0.10 | yes |
| whole | whole | −1238.5942 | −1217.1035 | −0.714 | N–H 1.01, N–H 1.01, N–H 1.01 | N–Sr 2.70, H–O 3.02 | 2.68 | 0.05 | yes |

For the most strongly bound try, CO₂, E = −1243.9543 − (−1217.1035) − (−24.7570) = −2.094 eV. The whole search took 9 minutes on a machine with 60 CPU cores.

## Result

| Molecule | PET-MAD (eV) | Closest contacts (Å) |
| --- | --- | --- |
| CO₂ | −2.09 | C–O 1.38, O–O 2.22 |
| H₂O, split | −1.61 | H–O 0.99, O–Sn 2.31 |
| H₂O | −1.11 | H–O 1.70, O–Sr 2.52 |
| NH₃ | −0.94 | H–O 1.80, N–Sr 2.67 |
| CO | −0.43 | C–Sr 2.91, O–O 3.66 |

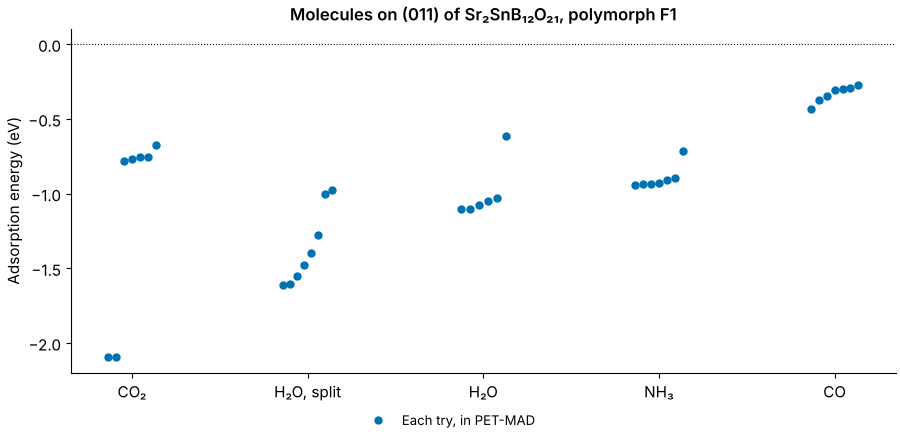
The adsorption energy at the end of each try that counts. Below zero the molecule is bound.

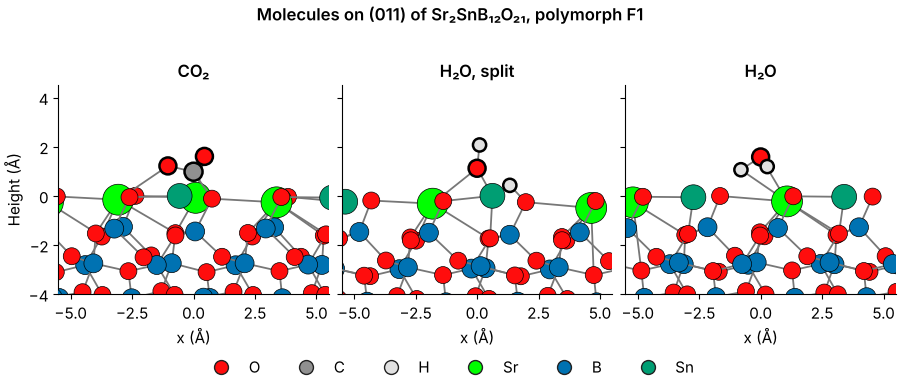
The geometries of the most strongly bound molecules in PET-MAD, seen along y, with a slice of the slab 7.2 Å deep. The molecule's atoms have heavy outlines and are drawn in front, and heights are from the face's outermost atom, which can lie outside the slice.

## Limits

These are static energies at 0 K for one molecule in each cell, with no zero-point energy or entropy. No barrier to splitting was calculated, and a search from random starts can miss the lowest site. Molecules with a spin, such as O₂, were left out, as PET-MAD has none. No try has a value in DFT, so these have no error bar.

## Warnings and later runs

These are from the report's output for this calculation, and apply here too.

PET-MAD usually overbinds CO₂. On other faces, DFT bound it more weakly in 95% of 257 checks, by a median of 0.15 eV, or 28%.
